# Band edges against the vacuum: Ca9Ge4Kr5O27, polymorph S36

The nominal charges in Ca9Ge4Kr5O27 are Ca +2, Ge +4, Kr +4 and O -2.

## Set-up

The slabs are cut from polymorph S36, as DFT relaxed it. All the spins start parallel. No other order or filling of the orbitals was tried in the slabs. No U is applied. The slabs are those of the surface energies, with the same indices.

A crystal's levels have no zero of their own, so a slab ties them to the vacuum. A thin slab's own levels are moved by its faces and by confinement, so the crystal's edges are carried into it instead, by the potential at the cores of the atoms in its middle. The ionisation energy runs from the valence top to the vacuum, and the electron affinity from the conduction bottom. Both depend on the face, through its dipole.

## The crystal

In r²SCAN+rVV10 on a 4×3×2 mesh, VASP printed the potential at each atom's core, and the levels at the k-points of the two edges:

```
 average (electrostatic) potential at core
       1-126.7910       2-120.3880       3-120.6986       4-120.5383       5-120.9566
       6-120.8392       7-125.0048       8-125.6075       9-120.5622      10-123.5446
      11-120.7769      12-120.8537      13-123.5960      14-120.4710      15-120.3984
      16-125.7384      17-123.4961      18-120.7627      19-125.7249      20-125.0106
      21-123.3671      22-120.4638      23-120.8311      24-120.8622      25-120.5854
      26-120.5652      27-125.6028      28 -99.5042      29 -99.3303      30 -99.3302
      31-100.2651      32 -99.4704      33 -99.8707      34-100.1792      35-100.3652
      36-100.4892      37 -36.5899      38 -36.4765      39 -36.3743      40 -36.6442
      41-102.3696      42-101.9896      43-101.4475      44-101.9240      45-101.5806

 spin component 1
 k-point     6 :       0.5000    0.3333    0.0000
  band No.  band energies     occupation 
    170       0.8375      1.00000
    171       0.9275      1.00000
    172       1.8813      1.00000
    173       2.4834      0.00000
    174       2.8193      0.00000
    175       2.9406      0.00000

 spin component 1
 k-point     8 :       0.0000    0.0000    0.5000
  band No.  band energies     occupation 
    170       0.9833      1.00000
    171       1.1001      1.00000
    172       1.8615      1.00000
    173       2.4532      0.00000
    174       2.8317      0.00000
    175       2.9796      0.00000
```

The highest filled level is 1.881 eV and the lowest empty one 2.453, on the crystal's own zero. The band structure of this state, which has more k-points and is given with its DFT results, found its top 0.000 eV above the mesh's, so at 1.881 eV, and a gap of 0.572.

## The (001) face

The slab has 45 atoms in 1 repeat of the crystal, and as cut is 16.6 Å thick. No thicker one was run in DFT.

This is VASP's electrostatic energy of an electron, averaged over planes, on the slab's own zero. Each pair is a height above the slab's middle in Å and the energy in eV.

```
−15.30 3.231; −14.80 3.231; −14.30 3.231; −13.80 3.231; −13.30 3.232; −12.80 3.232; −12.30 3.233; −11.80 3.234; −11.30 3.234; −10.80 3.233; −10.30 3.223; −9.80 3.159; −9.30 2.817; −8.80 0.841; −8.30 −0.630; −7.80 0.905; −7.30 0.896; −6.80 −5.952; −6.30 −4.836; −5.80 −1.289; −5.30 −4.016; −4.80 −5.578; −4.30 −4.735; −3.80 −6.658; −3.30 −6.398; −2.80 −4.115; −2.30 −7.025; −1.80 −4.562; −1.30 −5.450; −0.80 −4.089; −0.30 −4.923; 0.20 −6.223; 0.70 −7.469; 1.20 −5.842; 1.70 −5.003; 2.20 −4.549; 2.70 −0.583; 3.20 0.379; 3.70 −4.188; 4.20 −3.909; 4.70 0.922; 5.20 0.268; 5.70 0.759; 6.20 0.054; 6.70 −1.776; 7.20 0.618; 7.70 −1.381; 8.20 0.435; 8.70 3.193; 9.20 4.134; 9.70 4.285; 10.20 4.312; 10.70 4.317; 11.20 4.319; 11.70 4.320; 12.20 4.320; 12.70 4.321; 13.20 4.321; 13.70 4.321; 14.20 4.321; 14.70 4.321; 15.20 4.321
```

The vacuum level, read 1.5 Å from the cell's edge, is 3.231 eV below the slab and 4.321 above it. It changes by 0.001 eV over the next 0.7 Å inward.

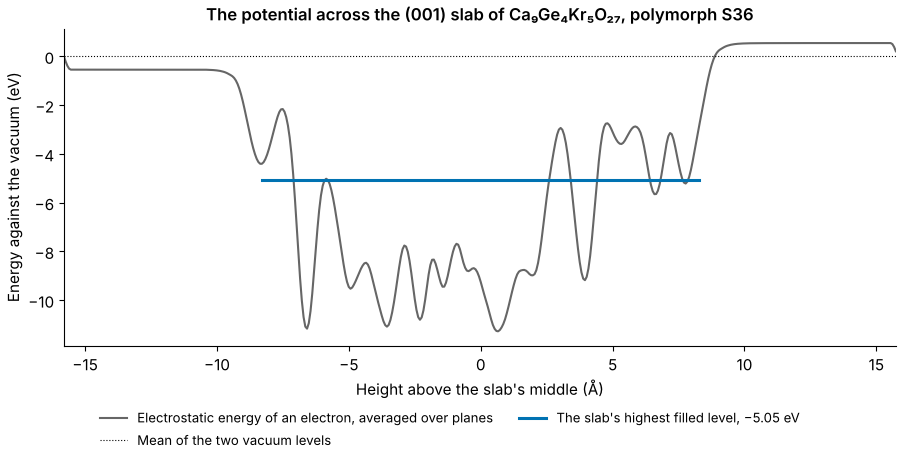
The potential across the (001) slab in r²SCAN+rVV10, with the slab's own highest filled level. The step at the cell's edge is the dipole correction.

VASP printed the potential at each atom's core, and the levels at the k-points of the slab's highest filled one and its lowest empty one:

```
 average (electrostatic) potential at core
       1-130.3264       2-126.9810       3-127.0869       4-124.3560       5-124.3437
       6-124.5510       7-124.4239       8-124.4079       9-124.3770      10-124.0488
      11-124.0449      12-124.0676      13-123.8273      14-124.2898      15-123.8645
      16-123.9741      17-124.0743      18-123.8092      19-123.7330      20-127.1290
      21-127.2111      22-128.8396      23-127.6252      24-127.5943      25-128.8299
      26-128.3915      27-128.3894      28-104.1399      29-104.0130      30-103.0006
      31-103.0265      32-103.3559      33-102.7674      34-102.7445      35-103.6960
      36-103.4397      37 -40.2100      38 -40.1376      39 -39.9033      40 -39.7481
      41-105.5094      42-105.9837      43-104.5223      44-104.2777      45-104.3678

 spin component 2
 k-point     6 :       0.5000    0.3333    0.0000
  band No.  band energies     occupation 
    172      -2.5559      1.00000
    173      -2.4901      1.00000
    174      -1.2755      0.93415
    175      -1.1834      0.00231
    176      -0.2071      0.00000
    177       0.1375      0.00000

 spin component 2
 k-point     4 :       0.0000    0.3333    0.0000
  band No.  band energies     occupation 
    172      -2.4732      1.00000
    173      -2.3531      1.00000
    174      -1.2946      0.99191
    175      -1.2132      0.07638
    176      -0.2097      0.00000
    177       0.1673      0.00000
```

The potential at each atom's core, in eV, is compared with that at the same site of the crystal. The atoms marked as inner give the shift between the two zeros, and the others show how far the face's influence reaches.

| Atom | Height (Å) | In the slab | In the crystal | Shift | Inner |
| --- | --- | --- | --- | --- | --- |
| Kr 41 | −8.34 | −105.509 | −101.924 | −3.585 |  |
| O 1 | −6.70 | −130.326 | −126.791 | −3.535 |  |
| O 2 | −6.63 | −126.981 | −123.367 | −3.614 |  |
| Kr 42 | −6.59 | −105.984 | −102.370 | −3.614 |  |
| O 3 | −6.55 | −127.087 | −123.496 | −3.591 |  |
| Ca 28 | −5.29 | −104.140 | −100.489 | −3.651 |  |
| Ca 29 | −4.87 | −104.013 | −100.365 | −3.648 |  |
| O 4 | −4.81 | −124.356 | −120.763 | −3.593 |  |
| O 5 | −4.23 | −124.344 | −120.777 | −3.567 |  |
| O 6 | −3.95 | −124.551 | −120.957 | −3.594 |  |
| Ge 37 | −3.85 | −40.210 | −36.644 | −3.566 |  |
| O 7 | −3.75 | −124.424 | −120.862 | −3.562 |  |
| O 8 | −3.56 | −124.408 | −120.839 | −3.569 |  |
| Ca 30 | −3.26 | −103.001 | −99.470 | −3.530 |  |
| Ge 38 | −2.80 | −40.138 | −36.590 | −3.548 | yes |
| O 9 | −2.41 | −124.377 | −120.854 | −3.523 | yes |
| Ca 31 | −2.28 | −103.026 | −99.504 | −3.522 | yes |
| O 10 | −2.16 | −124.049 | −120.538 | −3.510 | yes |
| Ca 32 | −1.43 | −103.356 | −99.871 | −3.485 | yes |
| O 11 | −1.42 | −124.045 | −120.585 | −3.459 | yes |
| O 12 | −1.36 | −124.068 | −120.562 | −3.505 | yes |
| O 13 | −0.69 | −123.827 | −120.388 | −3.439 | yes |
| Ca 33 | −0.46 | −102.767 | −99.330 | −3.437 | yes |
| Ge 39 | 0.15 | −39.903 | −36.477 | −3.427 | yes |
| O 14 | 0.20 | −124.290 | −120.831 | −3.459 | yes |
| Ca 34 | 0.36 | −102.745 | −99.330 | −3.414 | yes |
| O 15 | 0.82 | −123.865 | −120.464 | −3.401 | yes |
| O 16 | 0.85 | −123.974 | −120.565 | −3.409 | yes |
| Ge 40 | 0.99 | −39.748 | −36.374 | −3.374 | yes |
| O 17 | 1.16 | −124.074 | −120.699 | −3.376 | yes |
| O 18 | 1.37 | −123.809 | −120.471 | −3.338 | yes |
| Ca 35 | 1.90 | −103.696 | −100.179 | −3.517 | yes |
| O 19 | 1.96 | −123.733 | −120.398 | −3.335 | yes |
| Ca 36 | 2.36 | −103.440 | −100.265 | −3.175 | yes |
| O 21 | 3.50 | −127.211 | −123.596 | −3.615 |  |
| O 20 | 3.74 | −127.129 | −123.545 | −3.584 |  |
| O 22 | 3.86 | −128.840 | −125.738 | −3.101 |  |
| O 24 | 4.05 | −127.594 | −125.005 | −2.590 |  |
| O 23 | 4.09 | −127.625 | −125.011 | −2.615 |  |
| O 25 | 4.29 | −128.830 | −125.725 | −3.105 |  |
| Kr 43 | 5.31 | −104.522 | −101.581 | −2.942 |  |
| Kr 44 | 6.54 | −104.278 | −101.448 | −2.830 |  |
| O 26 | 6.65 | −128.392 | −125.603 | −2.789 |  |
| O 27 | 7.65 | −128.389 | −125.608 | −2.782 |  |
| Kr 45 | 7.96 | −104.368 | −101.990 | −2.378 |  |

The 20 inner atoms' mean shift is −3.433 eV, with a scatter of 0.053 about a slope that, if it went on, would drop 0.35 eV from the middle to a side.

No band edges are taken from this face, since its two sides differ, and its middle holds a field of about 0.04 V/Å, in a slab 17 Å thick. Its own highest filled level lies 4.51 and 5.60 eV under the vacuum below and above.

## Limits

The faces are clean and in vacuum. Water, adsorbates or another termination add dipoles, which would move these levels. Spin–orbit coupling is left out, and would move an edge that lies on a heavy element. (001) gives no band edges, since its two sides differ, and its middle holds a field of about 0.04 V/Å, in a slab 17 Å thick.

With the slabs' settings the crystal itself has forces of up to 0.54 eV/Å, so it is far from rest. No error bar covers that.
